# Thermoelectric transport: Ca5Mg4H14S2, polymorph F1

The bands are VASP's, in r²SCAN, with a Hubbard U where the polymorph has one.

The nominal charges in Ca5Mg4H14S2 are Ca +2, Mg +2, H -1 and S -2.

## Thermoelectric transport in Ca5Mg4H14S2 (F1)

The values are those of state F1-1, which stands for the polymorph. The bands, and any rates of scattering, are those of the calculation of the carriers.

### From the bands alone

The Seebeck coefficient S is the mean entropy that a carrier takes with it, over its charge. It depends on how the time between collisions changes with energy, and not on its size, so with few carriers, all of one kind, the bands nearly settle it. Rigid bands are filled to each doping. Two simple models show how much it hangs on the scattering: one time for all carriers, and a rate in proportion to the density of states, as sound waves give. σ/τ is the conductivity for each second of that one time. A mean S is tr(σS)/tr σ, in which each direction counts by its conductivity, so off-diagonal terms can put it outside the three entries shown. The second model's rate can turn the sign of S, which is that model's doing and no prediction. Where heat excites about as many carriers as the doping gives, electrons and holes cancel in S, which then hangs on the gap and on the ratio of their times.

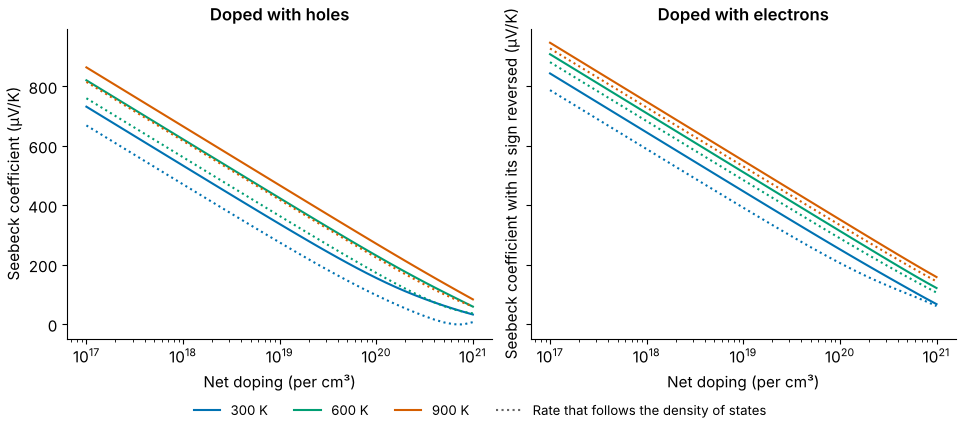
The Seebeck coefficient of Ca5Mg4H14S2 (F1) from its bands alone, for grains side by side. Solid lines give every carrier the same time between collisions, and dotted ones a rate of scattering in proportion to the density of states.

With holes, BoltzTraP2's sums give the following, with S in μV/K:

| T (K) | Net doping per cm³ | Fermi level into the band (eV) | S xx | S yy | S zz | Mean S | Mean S in the second model | σ/τ (S/(m s)) |
| --- | --- | --- | --- | --- | --- | --- | --- | --- |
| 300 | 10¹⁷ | −0.157 | +740 | +734 | +719 | +732 | +669 | 1.77×10¹⁵ |
| 300 | 3×10¹⁷ | −0.129 | +645 | +639 | +624 | +637 | +574 | 5.30×10¹⁵ |
| 300 | 10¹⁸ | −0.097 | +541 | +536 | +521 | +533 | +470 | 1.77×10¹⁶ |
| 300 | 3×10¹⁸ | −0.069 | +447 | +441 | +426 | +439 | +376 | 5.29×10¹⁶ |
| 300 | 10¹⁹ | −0.036 | +345 | +339 | +324 | +337 | +275 | 1.75×10¹⁷ |
| 300 | 3×10¹⁹ | −0.004 | +256 | +248 | +232 | +246 | +186 | 5.15×10¹⁷ |
| 300 | 10²⁰ | +0.039 | +169 | +157 | +136 | +155 | +97 | 1.61×10¹⁸ |
| 300 | 3×10²⁰ | +0.094 | +111 | +87 | +51 | +88 | +30 | 4.04×10¹⁸ |
| 300 | 10²¹ | +0.179 | +68 | +4 | −76 | +32 | +7 | 8.10×10¹⁸ |
| 600 | 10¹⁷ | −0.379 | +849 | +812 | +780 | +820 | +760 | 1.26×10¹⁵ |
| 600 | 3×10¹⁷ | −0.322 | +755 | +717 | +685 | +726 | +665 | 3.77×10¹⁵ |
| 600 | 10¹⁸ | −0.260 | +651 | +613 | +582 | +622 | +562 | 1.26×10¹⁶ |
| 600 | 3×10¹⁸ | −0.203 | +557 | +519 | +487 | +527 | +467 | 3.76×10¹⁶ |
| 600 | 10¹⁹ | −0.140 | +453 | +415 | +383 | +424 | +364 | 1.25×10¹⁷ |
| 600 | 3×10¹⁹ | −0.081 | +360 | +321 | +289 | +331 | +271 | 3.69×10¹⁷ |
| 600 | 10²⁰ | −0.013 | +262 | +220 | +185 | +231 | +172 | 1.17×10¹⁸ |
| 600 | 3×10²⁰ | +0.060 | +179 | +129 | +87 | +145 | +91 | 3.06×10¹⁸ |
| 600 | 10²¹ | +0.168 | +90 | +26 | −32 | +59 | +36 | 6.96×10¹⁸ |
| 900 | 10¹⁷ | −0.626 | +891 | +852 | +813 | +864 | +815 | 9.31×10¹⁴ |
| 900 | 3×10¹⁷ | −0.541 | +796 | +757 | +719 | +769 | +720 | 2.79×10¹⁵ |
| 900 | 10¹⁸ | −0.447 | +693 | +654 | +615 | +665 | +617 | 9.30×10¹⁵ |
| 900 | 3×10¹⁸ | −0.362 | +598 | +559 | +520 | +571 | +522 | 2.79×10¹⁶ |
| 900 | 10¹⁹ | −0.268 | +494 | +455 | +417 | +467 | +418 | 9.26×10¹⁶ |
| 900 | 3×10¹⁹ | −0.181 | +400 | +361 | +322 | +373 | +325 | 2.75×10¹⁷ |
| 900 | 10²⁰ | −0.083 | +298 | +258 | +217 | +271 | +224 | 8.83×10¹⁷ |
| 900 | 3×10²⁰ | +0.015 | +205 | +166 | +120 | +179 | +137 | 2.40×10¹⁸ |
| 900 | 10²¹ | +0.151 | +100 | +73 | +12 | +83 | +60 | 5.92×10¹⁸ |

With four different tenths of the k-points left out of the fit, the mean S at 300 K and 10¹⁹ holes per cm³ is +336.4, +337.1, +337.0 and +336.8.

With electrons, BoltzTraP2's sums give the following, with S in μV/K:

| T (K) | Net doping per cm³ | Fermi level into the band (eV) | S xx | S yy | S zz | Mean S | Mean S in the second model | σ/τ (S/(m s)) |
| --- | --- | --- | --- | --- | --- | --- | --- | --- |
| 300 | 10¹⁷ | −0.194 | −862 | −827 | −835 | −844 | −787 | 1.07×10¹⁵ |
| 300 | 3×10¹⁷ | −0.166 | −767 | −733 | −741 | −749 | −693 | 3.22×10¹⁵ |
| 300 | 10¹⁸ | −0.135 | −663 | −629 | −637 | −645 | −589 | 1.07×10¹⁶ |
| 300 | 3×10¹⁸ | −0.106 | −569 | −534 | −542 | −551 | −495 | 3.21×10¹⁶ |
| 300 | 10¹⁹ | −0.075 | −465 | −431 | −439 | −447 | −392 | 1.07×10¹⁷ |
| 300 | 3×10¹⁹ | −0.046 | −371 | −337 | −346 | −353 | −300 | 3.17×10¹⁷ |
| 300 | 10²⁰ | −0.012 | −269 | −235 | −246 | −252 | −206 | 1.02×10¹⁸ |
| 300 | 3×10²⁰ | +0.024 | −176 | −144 | −163 | −162 | −132 | 2.82×10¹⁸ |
| 300 | 10²¹ | +0.082 | −67 | −49 | −97 | −67 | −61 | 7.33×10¹⁸ |
| 600 | 10¹⁷ | −0.445 | −902 | −896 | −949 | −908 | −881 | 7.60×10¹⁴ |
| 600 | 3×10¹⁷ | −0.389 | −807 | −801 | −855 | −813 | −787 | 2.28×10¹⁵ |
| 600 | 10¹⁸ | −0.326 | −703 | −697 | −751 | −710 | −683 | 7.59×10¹⁵ |
| 600 | 3×10¹⁸ | −0.269 | −609 | −603 | −656 | −615 | −588 | 2.28×10¹⁶ |
| 600 | 10¹⁹ | −0.207 | −505 | −499 | −553 | −511 | −485 | 7.58×10¹⁶ |
| 600 | 3×10¹⁹ | −0.150 | −410 | −404 | −459 | −417 | −391 | 2.26×10¹⁷ |
| 600 | 10²⁰ | −0.085 | −305 | −301 | −358 | −313 | −289 | 7.41×10¹⁷ |
| 600 | 3×10²⁰ | −0.022 | −209 | −209 | −270 | −220 | −199 | 2.12×10¹⁸ |
| 600 | 10²¹ | +0.064 | −97 | −115 | −187 | −122 | −106 | 6.02×10¹⁸ |
| 900 | 10¹⁷ | −0.712 | −925 | −938 | −1004 | −947 | −927 | 6.11×10¹⁴ |
| 900 | 3×10¹⁷ | −0.627 | −830 | −843 | −910 | −852 | −833 | 1.83×10¹⁵ |
| 900 | 10¹⁸ | −0.533 | −726 | −739 | −806 | −748 | −729 | 6.11×10¹⁵ |
| 900 | 3×10¹⁸ | −0.448 | −632 | −645 | −711 | −654 | −634 | 1.83×10¹⁶ |
| 900 | 10¹⁹ | −0.355 | −528 | −541 | −608 | −550 | −531 | 6.10×10¹⁶ |
| 900 | 3×10¹⁹ | −0.269 | −433 | −446 | −513 | −455 | −436 | 1.82×10¹⁷ |
| 900 | 10²⁰ | −0.173 | −329 | −343 | −410 | −352 | −333 | 6.01×10¹⁷ |
| 900 | 3×10²⁰ | −0.082 | −232 | −250 | −318 | −258 | −241 | 1.74×10¹⁸ |
| 900 | 10²¹ | +0.033 | −124 | −151 | −219 | −159 | −144 | 5.21×10¹⁸ |

With four different tenths of the k-points left out of the fit, the mean S at 300 K and 10¹⁹ electrons per cm³ is −446.3, −446.7, −447.0 and −447.5.

### With calculated scattering

The power factor S²σ needs the time between collisions, which the calculation of the mobility gave state by state. The figure of merit is zT = S²σT/(κₑ + κₗ), where κₑ is the heat that the carriers conduct and κₗ the lattice's. The means are for grains side by side, which is the most that a polycrystal can conduct. In their Seebeck coefficient each direction counts by its conductivity, whereas AMSET's printout, shown with the mobility, has the plain mean. By convention here, the highest power factor is sought only where the Seebeck coefficient is at least 100 μV/K in size, and the highest zT at any doping. L = κₑ/σT is the Lorenz number, which tends to π²k²/3e² in a metal. The lattice's conductivity is the polymorph's mean from its phonons in the learned potential, with that calculation's limits, which grow when it is hot: 1.1 W/(m K) at 300 K, 1.1 W/(m K) at 600 K and 1.1 W/(m K) at 900 K.

With holes at 300 K, the tensors that AMSET returned give:

| Holes per cm³ | σ (S/cm) | S (μV/K) | S²σ (μW/(cm K²)) | κₑ (W/(m K)) | L (10⁻⁸ V²/K²) | zT |
| --- | --- | --- | --- | --- | --- | --- |
| 3×10¹⁷ | 0.476 | +574 | 0.157 | 1.12×10⁻⁴ | 0.79 | 0.0042 |
| 10¹⁸ | 1.51 | +473 | 0.337 | 3.62×10⁻⁴ | 0.80 | 0.0090 |
| 3×10¹⁸ | 4.20 | +381 | 0.610 | 0.00104 | 0.83 | 0.016 |
| 10¹⁹ | 12.3 | +282 | 0.979 | 0.00329 | 0.89 | 0.026 |
| 3×10¹⁹ | 30.8 | +195 | 1.17 | 0.00927 | 1.00 | 0.031 |
| 10²⁰ | 72.4 | +114 | 0.941 | 0.0267 | 1.23 | 0.025 |
| 3×10²⁰ | 131 | +64 | 0.544 | 0.0552 | 1.40 | 0.014 |
| 10²¹ | 189 | +29 | 0.155 | 0.0809 | 1.42 | 0.0039 |

The power factor peaks, between those rows, at 1.17 μW/(cm K²), with 3.2×10¹⁹ holes per cm³ and S = +191 μV/K. The coarser mesh gives 1.19. The figure of merit peaks, between those rows, at 0.0310, with 3.2×10¹⁹ holes per cm³ and S = +191 μV/K. The coarser mesh gives 0.0315. The best row has zT = 1.17×10⁻⁴ W/(m K²) × 300 K / (0.00927 + 1.12) W/(m K) = 0.031.

With holes at 600 K, the tensors that AMSET returned give:

| Holes per cm³ | σ (S/cm) | S (μV/K) | S²σ (μW/(cm K²)) | κₑ (W/(m K)) | L (10⁻⁸ V²/K²) | zT |
| --- | --- | --- | --- | --- | --- | --- |
| 3×10¹⁷ | 0.0862 | +679 | 0.0398 | 4.86×10⁻⁵ | 0.94 | 0.0021 |
| 10¹⁸ | 0.283 | +576 | 0.0941 | 1.59×10⁻⁴ | 0.94 | 0.0049 |
| 3×10¹⁸ | 0.831 | +483 | 0.194 | 4.68×10⁻⁴ | 0.94 | 0.010 |
| 10¹⁹ | 2.64 | +382 | 0.385 | 0.00151 | 0.95 | 0.020 |
| 3×10¹⁹ | 7.31 | +291 | 0.620 | 0.00430 | 0.98 | 0.032 |
| 10²⁰ | 20.5 | +197 | 0.794 | 0.0129 | 1.05 | 0.041 |
| 3×10²⁰ | 44.7 | +123 | 0.674 | 0.0306 | 1.14 | 0.034 |
| 10²¹ | 83.5 | +56 | 0.266 | 0.0650 | 1.30 | 0.013 |

The power factor peaks, between those rows, at 0.796 μW/(cm K²), with 1.1×10²⁰ holes per cm³ and S = +187 μV/K. The coarser mesh gives 0.820. The figure of merit peaks, between those rows, at 0.0412, with 1.1×10²⁰ holes per cm³ and S = +187 μV/K. The coarser mesh gives 0.0424. The best row has zT = 7.94×10⁻⁵ W/(m K²) × 600 K / (0.0129 + 1.14) W/(m K) = 0.041.

With holes at 900 K, the tensors that AMSET returned give:

| Holes per cm³ | σ (S/cm) | S (μV/K) | S²σ (μW/(cm K²)) | κₑ (W/(m K)) | L (10⁻⁸ V²/K²) | zT |
| --- | --- | --- | --- | --- | --- | --- |
| 3×10¹⁷ | 0.0327 | +744 | 0.0181 | 3.06×10⁻⁵ | 1.04 | 0.0014 |
| 10¹⁸ | 0.108 | +640 | 0.0445 | 9.93×10⁻⁵ | 1.02 | 0.0035 |
| 3×10¹⁸ | 0.321 | +546 | 0.0959 | 2.93×10⁻⁴ | 1.01 | 0.0076 |
| 10¹⁹ | 1.05 | +444 | 0.206 | 9.53×10⁻⁴ | 1.01 | 0.016 |
| 3×10¹⁹ | 3.00 | +351 | 0.370 | 0.00276 | 1.02 | 0.029 |
| 10²⁰ | 9.07 | +252 | 0.576 | 0.00864 | 1.06 | 0.046 |
| 3×10²⁰ | 22.5 | +167 | 0.629 | 0.0236 | 1.16 | 0.049 |
| 10²¹ | 49.4 | +87 | 0.373 | 0.0695 | 1.56 | 0.028 |

The power factor peaks, between those rows, at 0.641 μW/(cm K²), with 2.3×10²⁰ holes per cm³ and S = +188 μV/K. The coarser mesh gives 0.653. The figure of merit peaks, between those rows, at 0.0503, with 2.1×10²⁰ holes per cm³ and S = +193 μV/K. The coarser mesh gives 0.0512. The best row has zT = 6.29×10⁻⁵ W/(m K²) × 900 K / (0.0236 + 1.13) W/(m K) = 0.049.

With electrons at 300 K, the tensors that AMSET returned give:

| Electrons per cm³ | σ (S/cm) | S (μV/K) | S²σ (μW/(cm K²)) | κₑ (W/(m K)) | L (10⁻⁸ V²/K²) | zT |
| --- | --- | --- | --- | --- | --- | --- |
| 3×10¹⁷ | 0.231 | −702 | 0.114 | 4.27×10⁻⁵ | 0.62 | 0.0030 |
| 10¹⁸ | 0.732 | −600 | 0.263 | 1.37×10⁻⁴ | 0.62 | 0.0070 |
| 3×10¹⁸ | 2.03 | −507 | 0.522 | 3.92×10⁻⁴ | 0.64 | 0.014 |
| 10¹⁹ | 6.00 | −405 | 0.983 | 0.00123 | 0.68 | 0.026 |
| 3×10¹⁹ | 15.8 | −311 | 1.53 | 0.00347 | 0.73 | 0.041 |
| 10²⁰ | 44.6 | −211 | 1.98 | 0.0108 | 0.81 | 0.052 |
| 3×10²⁰ | 102 | −127 | 1.65 | 0.0294 | 0.96 | 0.043 |
| 10²¹ | 194 | −57 | 0.627 | 0.0844 | 1.45 | 0.016 |

The power factor peaks, between those rows, at 1.99 μW/(cm K²), with 1.1×10²⁰ electrons per cm³ and S = −200 μV/K. The coarser mesh gives 1.98. The figure of merit peaks, between those rows, at 0.0526, with 1.1×10²⁰ electrons per cm³ and S = −200 μV/K. The coarser mesh gives 0.0524. The best row has zT = 1.98×10⁻⁴ W/(m K²) × 300 K / (0.0108 + 1.12) W/(m K) = 0.052.

With electrons at 600 K, the tensors that AMSET returned give:

| Electrons per cm³ | σ (S/cm) | S (μV/K) | S²σ (μW/(cm K²)) | κₑ (W/(m K)) | L (10⁻⁸ V²/K²) | zT |
| --- | --- | --- | --- | --- | --- | --- |
| 3×10¹⁷ | 0.0532 | −782 | 0.0325 | 2.85×10⁻⁵ | 0.89 | 0.0017 |
| 10¹⁸ | 0.174 | −679 | 0.0802 | 9.25×10⁻⁵ | 0.89 | 0.0042 |
| 3×10¹⁸ | 0.506 | −585 | 0.173 | 2.71×10⁻⁴ | 0.89 | 0.0091 |
| 10¹⁹ | 1.59 | −483 | 0.372 | 8.71×10⁻⁴ | 0.91 | 0.019 |
| 3×10¹⁹ | 4.42 | −391 | 0.675 | 0.00250 | 0.94 | 0.035 |
| 10²⁰ | 13.2 | −290 | 1.11 | 0.00799 | 1.01 | 0.058 |
| 3×10²⁰ | 34.6 | −201 | 1.40 | 0.0232 | 1.12 | 0.072 |
| 10²¹ | 87.1 | −116 | 1.17 | 0.0707 | 1.35 | 0.058 |

The power factor peaks, between those rows, at 1.41 μW/(cm K²), with 3.6×10²⁰ electrons per cm³ and S = −187 μV/K. The coarser mesh gives 1.44. The figure of merit peaks, between those rows, at 0.0722, with 3.4×10²⁰ electrons per cm³ and S = −192 μV/K. The coarser mesh gives 0.0735. The best row has zT = 1.40×10⁻⁴ W/(m K²) × 600 K / (0.0232 + 1.14) W/(m K) = 0.072.

With electrons at 900 K, the tensors that AMSET returned give:

| Electrons per cm³ | σ (S/cm) | S (μV/K) | S²σ (μW/(cm K²)) | κₑ (W/(m K)) | L (10⁻⁸ V²/K²) | zT |
| --- | --- | --- | --- | --- | --- | --- |
| 3×10¹⁷ | 0.0247 | −830 | 0.0170 | 2.22×10⁻⁵ | 1.00 | 0.0014 |
| 10¹⁸ | 0.0813 | −727 | 0.0429 | 7.07×10⁻⁵ | 0.97 | 0.0034 |
| 3×10¹⁸ | 0.239 | −633 | 0.0958 | 2.08×10⁻⁴ | 0.97 | 0.0076 |
| 10¹⁹ | 0.771 | −530 | 0.217 | 6.74×10⁻⁴ | 0.97 | 0.017 |
| 3×10¹⁹ | 2.20 | −437 | 0.420 | 0.00195 | 0.99 | 0.033 |
| 10²⁰ | 6.78 | −337 | 0.768 | 0.00620 | 1.02 | 0.061 |
| 3×10²⁰ | 18.6 | −246 | 1.12 | 0.0179 | 1.07 | 0.088 |
| 10²¹ | 52.1 | −153 | 1.22 | 0.0556 | 1.18 | 0.093 |

The power factor peaks, between those rows, at 1.26 μW/(cm K²), with 7.1×10²⁰ electrons per cm³ and S = −179 μV/K. The coarser mesh gives 1.28. The figure of merit peaks, between those rows, at 0.0968, with 6.2×10²⁰ electrons per cm³ and S = −189 μV/K. The coarser mesh gives 0.0989. The best row has zT = 1.22×10⁻⁴ W/(m K²) × 900 K / (0.0556 + 1.13) W/(m K) = 0.093.

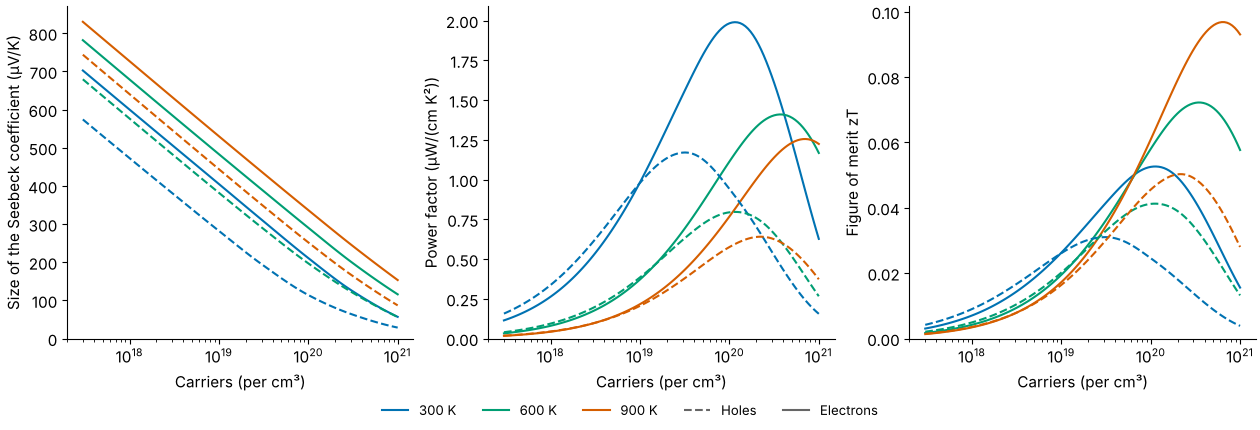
The Seebeck coefficient, power factor and figure of merit of Ca5Mg4H14S2 (F1) against doping, for grains side by side, with calculated scattering rates. Each curve ends at 10²¹ per cm³, or sooner where the Fermi level lies too deep in the band for these sums. The free path is too short for the Boltzmann equation for holes at 600 and 900 K, and for electrons at 600 and 900 K.

### Limits

The error bar on a Seebeck coefficient from the bands alone is its largest change when a tenth of the k-points is left out of the fit. An error bar on a value with calculated scattering is its change on a coarser mesh. That covers the sampling alone, and not the functional or the model. The holes' coupling to polar phonons is α = 3.1, and AMSET's rates are only of the first order in it, so their mobility from the Boltzmann equation is rough. The electrons' coupling to polar phonons is α = 3.9, and AMSET's rates are only of the first order in it, so their mobility from the Boltzmann equation is rough. Along [0 0 1] the electrons' mass is over 3, so their motion that way would be by hopping, and band transport's values along it aren't to be believed. At 600 and 900 K the holes' free path is no more than an atomic spacing, so the Boltzmann equation fails there, with all that rests on it. At 600 and 900 K the electrons' free path is no more than an atomic spacing, so the Boltzmann equation fails there, with all that rests on it. The error bar on zT also has that of the lattice's conductivity, 33% at 300 K and taken as the same share when hot, added in quadrature. A power factor is only as good as the mobility, whose limits it shares, and so is zT. The bands are taken as rigid, and as they are at 0 K. Whether the crystal can be doped so far, or survives these temperatures, isn't decided here.
